# The electronic properties of each polymorph of Ba12Zr2Ti2Si3Ge3Pb2O36

The nominal charges in Ba12Zr2Ti2Si3Ge3Pb2O36 are Ba +2, Zr +4, Ti +4, Si +4, Ge +4, Pb +4 and O -2. A search with a learned interatomic potential found its low states, of which a few were chosen to stand for the rest. The states were relaxed in DFT (VASP 6.6.1, r²SCAN+rVV10, PAW, a cutoff of 600 eV, no spin-orbit coupling and no U), keeping their symmetry. They were picked by the potential's energies, as the lowest states of the close polymorphs and of some unlike ones, with samples of the orderings, so some low states are left out. The relaxations used a coarser k-mesh than the final energies and bands. A structure is given by its space group, its conventional cell in Å and degrees, and one atom of each site, with its Wyckoff position and fractional coordinates. Wave vectors and meshes refer to the primitive cell that was calculated, which isn't always the one printed. An atom's neighbours are those within 1.2 times the distance of its nearest, with each distance scaled by the two atoms' covalent radii, and any within the sum of those radii.

The states, with their space group (at a looser tolerance than in the listed structures), their energy in meV per atom above the lowest in DFT and in the learned potential, their volume in Å³/atom, and their r²SCAN+rVV10 gap in eV:
F1-1 (one ordering of polymorph F1), P1: 0.0, 0.0, 14.39, 2.69 (4.76 in the hybrid)
F1-9 (an ordering of polymorph F1), P1: +6.2, +5.9, 14.36, 2.24 (4.23 in the hybrid)
F3-1 (one ordering of polymorph F3), P1: +16.9, +17.6, 14.68, 2.82 (4.62 in the hybrid)
F3-2 (an ordering of polymorph F3), P1: +18.0, +18.6, 14.69, 2.74 (4.53 in the hybrid)
F3-6 (an ordering of polymorph F3), P1: +19.4, +19.8, 14.71, 2.82 (4.63 in the hybrid)
F3-24 (an ordering of polymorph F3), P1: +23.5, +23.5, 14.82, 2.47 (4.31 in the hybrid)
F1-SQS (a special quasirandom structure of polymorph F1), P1: +30.5, +33.2, 14.17, 1.54 (3.51 in the hybrid)
S1515 (an ordered state), P1: +31.2, +30.4, 14.50, 2.79 (4.90 in the hybrid)
The hybrid's share of exact exchange is 1/ε∞. For S1515, F1-9, F3-1, F3-24, F3-6 and F3-2 it was taken from another low structure's ε∞. Any other ordering takes its framework's.

The polymorphs in DFT, with the static energy of the lowest state calculated for each, in meV per atom above the lowest of all and then against the competing mixture:
F1: 0.0, +38.4
F3: +16.9, +55.3
S1515: +31.2, +69.6
Of the potential's leading polymorphs, S1661, S1835 and S2090 have no DFT result.
In static DFT Ba12Zr2Ti2Si3Ge3Pb2O36 lies 38.4 meV/atom above Ba2SiO4, BaTiO3, Ba2TiSi2O8, BaGeO3 and Ba2ZrPbO6, which are DFT's lowest mixture of the solids that the potential put in a mixture at any temperature. With the potential's free energies shifted by DFT, the lowest polymorph with DFT and its free energy above the products in meV per atom are F1 at +38.1 at 100 K, F1 at +38.6 at 300 K, F1 at +39.0 at 450 K, F1 at +42.4 at 600 K and F1 at +52.0 at 900 K. On that basis, at 100, 300 and 450 K Ba12Zr2Ti2Si3Ge3Pb2O36 is unstable, and would split into Ba2SiO4, Ba2TiSi2O8, Ba2ZrPbO6, BaGeO3 and BaTiO3; at 600 and 900 K it is unstable, and would split into Ba2SiO4, Ba2TiSi2O8, BaGeO3, BaTiO3, BaZrO3, GePb3O5 and O2 gas.

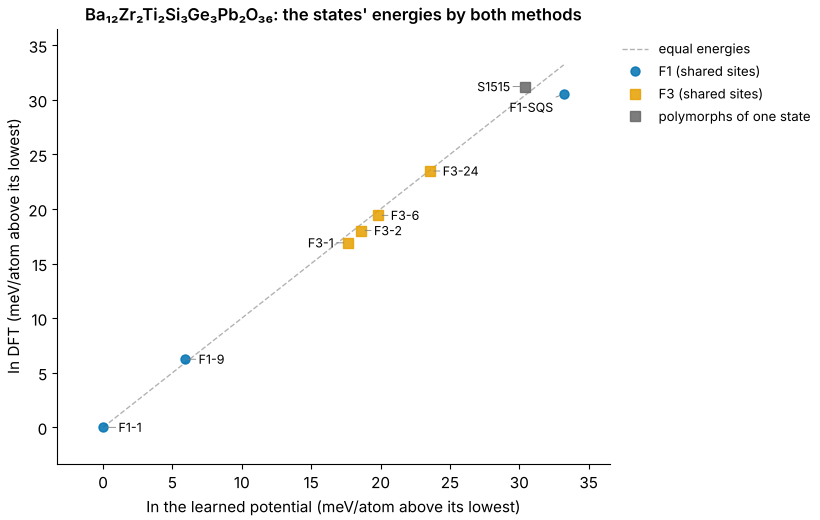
The static energies of the 8 states relaxed in r²SCAN+rVV10 against the learned potential's, by polymorph. Both put F1-1 lowest. After a common shift the two differ by 1.0 meV/atom, as a root mean square.

## Each polymorph's properties

Each polymorph has its own properties, averaged over its own orderings and no others. An ordering's share is the potential's, for all the orderings that it stands for, times the Boltzmann factor of what DFT changes in the energy of its cell. Where one ordering's DFT energy is rough, its polymorph keeps the potential's shares, and DFT moves no weight. An error of 1 meV per atom in a large cell is several kT, so DFT's shares can fall on one ordering by chance, and the average under the potential's own shares follows in brackets. The spread is that over the orderings. The polymorphs' properties are for static structures, with no thermal expansion and no shift of the gap by vibrations.

Polymorph F1 at 100 K: F1-1 100%. That is 1.0 effective orderings, and the weights are the potential's.
volume: 14.39 Å³/atom
r²SCAN+rVV10 gap: 2.688 eV
r²SCAN+rVV10 direct gap: 2.702 eV
gap in the hybrid: 4.761 eV
mean inverse hole mass: 0.25 per electron mass
mean inverse electron mass: 0.43 per electron mass
framework's ε∞: 4.07

Polymorph F1 at 200 K: F1-1 100%. That is 1.0 effective orderings, and the weights are the potential's.
volume: 14.39 Å³/atom
r²SCAN+rVV10 gap: 2.688 eV, spread 0.000 (2.688)
r²SCAN+rVV10 direct gap: 2.702 eV, spread 0.000 (2.702)
gap in the hybrid: 4.761 eV, spread 0.000 (4.761)
mean inverse hole mass: 0.25 per electron mass
mean inverse electron mass: 0.43 per electron mass, spread 0.00 (0.43)
framework's ε∞: 4.07

Polymorph F1 at 300 K: F1-1 100%. That is 1.0 effective orderings, and DFT moved under 0.05% of the weight.
volume: 14.39 Å³/atom, spread 0.00 (14.39)
r²SCAN+rVV10 gap: 2.688 eV, spread 0.004 (2.688)
r²SCAN+rVV10 direct gap: 2.702 eV, spread 0.004 (2.702)
gap in the hybrid: 4.761 eV, spread 0.005 (4.761)
mean inverse hole mass: 0.25 per electron mass, spread 0.00 (0.25)
mean inverse electron mass: 0.43 per electron mass, spread 0.00 (0.43)
framework's ε∞: 4.07

Polymorph F1 at 450 K: F1-1 100%. That is 1.0 effective orderings, and DFT moved 0.2% of the weight.
volume: 14.39 Å³/atom, spread 0.00 (14.39)
r²SCAN+rVV10 gap: 2.686 eV, spread 0.025 (2.685)
r²SCAN+rVV10 direct gap: 2.700 eV, spread 0.025 (2.699)
gap in the hybrid: 4.759 eV, spread 0.030 (4.758)
mean inverse hole mass: 0.25 per electron mass, spread 0.00 (0.25)
mean inverse electron mass: 0.43 per electron mass, spread 0.01 (0.43)
framework's ε∞: 4.07

Polymorph F1 at 600 K: F1-1 98%, F1-9 2.0%. That is 1.0 effective orderings, and DFT moved 1.1% of the weight.
volume: 14.39 Å³/atom, spread 0.00 (14.39)
r²SCAN+rVV10 gap: 2.678 eV, spread 0.064 (2.674)
r²SCAN+rVV10 direct gap: 2.693 eV, spread 0.063 (2.688)
gap in the hybrid: 4.750 eV, spread 0.075 (4.745)
mean inverse hole mass: 0.25 per electron mass, spread 0.01 (0.25)
mean inverse electron mass: 0.44 per electron mass, spread 0.04 (0.44)
framework's ε∞: 4.07

Polymorph F1 at 750 K: F1-1 93%, F1-9 6.5%. That is 1.1 effective orderings, and DFT moved 2.4% of the weight.
volume: 14.39 Å³/atom, spread 0.01 (14.39)
r²SCAN+rVV10 gap: 2.658 eV, spread 0.111 (2.647)
r²SCAN+rVV10 direct gap: 2.673 eV, spread 0.110 (2.662)
gap in the hybrid: 4.726 eV, spread 0.131 (4.714)
mean inverse hole mass: 0.25 per electron mass, spread 0.01 (0.25)
mean inverse electron mass: 0.45 per electron mass, spread 0.07 (0.45)
framework's ε∞: 4.07, over 93% of the weight

Polymorph F1 at 900 K: F1-1 85%, F1-9 15%. That is 1.3 effective orderings, and DFT moved 3.9% of the weight.
volume: 14.39 Å³/atom, spread 0.01 (14.39)
r²SCAN+rVV10 gap: 2.622 eV, spread 0.159 (2.605)
r²SCAN+rVV10 direct gap: 2.637 eV, spread 0.157 (2.620)
gap in the hybrid: 4.684 eV, spread 0.187 (4.663)
mean inverse hole mass: 0.24 per electron mass, spread 0.02 (0.24)
mean inverse electron mass: 0.47 per electron mass, spread 0.09 (0.48)
framework's ε∞: 4.07, over 85% of the weight

Polymorph F1 at 1050 K: F1-1 74%, F1-9 26%. That is 1.6 effective orderings, and DFT moved 5.0% of the weight.
volume: 14.39 Å³/atom, spread 0.01 (14.38)
r²SCAN+rVV10 gap: 2.569 eV, spread 0.198 (2.547)
r²SCAN+rVV10 direct gap: 2.585 eV, spread 0.196 (2.563)
gap in the hybrid: 4.622 eV, spread 0.233 (4.596)
mean inverse hole mass: 0.24 per electron mass, spread 0.02 (0.23)
mean inverse electron mass: 0.50 per electron mass, spread 0.12 (0.51)
framework's ε∞: 4.07, over 74% of the weight

Polymorph F1 at 1200 K: F1-1 59%, F1-9 41%. That is 1.9 effective orderings, and DFT moved 5.2% of the weight.
volume: 14.38 Å³/atom, spread 0.01 (14.38)
r²SCAN+rVV10 gap: 2.504 eV, spread 0.222 (2.480)
r²SCAN+rVV10 direct gap: 2.520 eV, spread 0.218 (2.497)
gap in the hybrid: 4.545 eV, spread 0.261 (4.517)
mean inverse hole mass: 0.23 per electron mass, spread 0.03 (0.23)
mean inverse electron mass: 0.54 per electron mass, spread 0.13 (0.55)
framework's ε∞: 4.07, over 59% of the weight

Polymorph F1 at 1500 K: F1-9 70%, F1-1 30%. That is 1.7 effective orderings, and DFT moved 3.5% of the weight.
volume: 14.37 Å³/atom, spread 0.01 (14.37)
r²SCAN+rVV10 gap: 2.373 eV, spread 0.207 (2.358)
r²SCAN+rVV10 direct gap: 2.392 eV, spread 0.204 (2.377)
gap in the hybrid: 4.392 eV, spread 0.244 (4.373)
mean inverse hole mass: 0.21 per electron mass, spread 0.03 (0.21)
mean inverse electron mass: 0.62 per electron mass, spread 0.12 (0.62)
framework's ε∞: 4.07, over 30% of the weight

Polymorph F1 at 1800 K: F1-9 87%, F1-1 13%. That is 1.3 effective orderings, and DFT moved 1.5% of the weight.
volume: 14.37 Å³/atom, spread 0.01 (14.37)
r²SCAN+rVV10 gap: 2.296 eV, spread 0.152 (2.289)
r²SCAN+rVV10 direct gap: 2.316 eV, spread 0.150 (2.309)
gap in the hybrid: 4.301 eV, spread 0.179 (4.293)
mean inverse hole mass: 0.20 per electron mass, spread 0.02 (0.20)
mean inverse electron mass: 0.66 per electron mass, spread 0.09 (0.67)
framework's ε∞: 4.07, over 13% of the weight

Polymorph F3 at 100 K: F3-1 100%. That is 1.0 effective orderings, and DFT moved 0.1% of the weight.
volume: 14.68 Å³/atom, spread 0.00 (14.68)
r²SCAN+rVV10 gap: 2.819 eV, spread 0.002 (2.819)
r²SCAN+rVV10 direct gap: 2.832 eV, spread 0.002 (2.832)
gap in the hybrid: 4.623 eV, spread 0.002 (4.623)
mean inverse hole mass: 0.25 per electron mass, spread 0.00 (0.25)
mean inverse electron mass: 0.03 per electron mass, spread 0.00 (0.03)

Polymorph F3 at 200 K: F3-1 97%, F3-2 2.5%. That is 1.1 effective orderings, and DFT moved 2.0% of the weight.
volume: 14.68 Å³/atom, spread 0.00 (14.68)
r²SCAN+rVV10 gap: 2.817 eV, spread 0.013 (2.816)
r²SCAN+rVV10 direct gap: 2.830 eV, spread 0.012 (2.829)
gap in the hybrid: 4.621 eV, spread 0.015 (4.619)
mean inverse hole mass: 0.25 per electron mass, spread 0.00 (0.25)
mean inverse electron mass: 0.04 per electron mass, spread 0.01 (0.04)

Polymorph F3 at 300 K: F3-1 89%, F3-2 9.4%, F3-6 1.3%. That is 1.2 effective orderings, and DFT moved 4.9% of the weight.
volume: 14.68 Å³/atom, spread 0.00 (14.69)
r²SCAN+rVV10 gap: 2.812 eV, spread 0.024 (2.809)
r²SCAN+rVV10 direct gap: 2.825 eV, spread 0.022 (2.822)
gap in the hybrid: 4.614 eV, spread 0.028 (4.611)
mean inverse hole mass: 0.25 per electron mass, spread 0.01 (0.25)
mean inverse electron mass: 0.04 per electron mass, spread 0.03 (0.05)

Polymorph F3 at 450 K: F3-1 72%, F3-2 20%, F3-6 7.5%. That is 1.8 effective orderings, and DFT moved 7.4% of the weight.
volume: 14.69 Å³/atom, spread 0.01 (14.69)
r²SCAN+rVV10 gap: 2.802 eV, spread 0.037 (2.798)
r²SCAN+rVV10 direct gap: 2.816 eV, spread 0.035 (2.812)
gap in the hybrid: 4.604 eV, spread 0.042 (4.600)
mean inverse hole mass: 0.25 per electron mass, spread 0.02 (0.25)
mean inverse electron mass: 0.06 per electron mass, spread 0.04 (0.06)

Polymorph F3 at 600 K: F3-1 56%, F3-2 25%, F3-6 16%, F3-24 2.8%. That is 2.5 effective orderings, and DFT moved 7.9% of the weight.
volume: 14.69 Å³/atom, spread 0.02 (14.70)
r²SCAN+rVV10 gap: 2.789 eV, spread 0.064 (2.780)
r²SCAN+rVV10 direct gap: 2.804 eV, spread 0.061 (2.795)
gap in the hybrid: 4.591 eV, spread 0.065 (4.583)
mean inverse hole mass: 0.26 per electron mass, spread 0.03 (0.26)
mean inverse electron mass: 0.07 per electron mass, spread 0.04 (0.08)

Polymorph F3 at 750 K: F3-1 42%, F3-2 25%, F3-6 23%, F3-24 10%. That is 3.3 effective orderings, and DFT moved 8.5% of the weight.
volume: 14.71 Å³/atom, spread 0.04 (14.71)
r²SCAN+rVV10 gap: 2.763 eV, spread 0.104 (2.745)
r²SCAN+rVV10 direct gap: 2.779 eV, spread 0.099 (2.762)
gap in the hybrid: 4.568 eV, spread 0.098 (4.551)
mean inverse hole mass: 0.27 per electron mass, spread 0.03 (0.27)
mean inverse electron mass: 0.09 per electron mass, spread 0.05 (0.09)

Polymorph F3 at 900 K: F3-1 30%, F3-6 26%, F3-2 22%, F3-24 22%. That is 3.9 effective orderings, and DFT moved 8.3% of the weight.
volume: 14.72 Å³/atom, spread 0.05 (14.73)
r²SCAN+rVV10 gap: 2.725 eV, spread 0.137 (2.701)
r²SCAN+rVV10 direct gap: 2.743 eV, spread 0.130 (2.720)
gap in the hybrid: 4.534 eV, spread 0.127 (4.512)
mean inverse hole mass: 0.28 per electron mass, spread 0.04 (0.29)
mean inverse electron mass: 0.10 per electron mass, spread 0.05 (0.11)

Polymorph F3 at 1050 K: F3-24 35%, F3-6 26%, F3-1 21%, F3-2 18%. That is 3.8 effective orderings, and DFT moved 7.6% of the weight.
volume: 14.74 Å³/atom, spread 0.06 (14.75)
r²SCAN+rVV10 gap: 2.685 eV, spread 0.156 (2.660)
r²SCAN+rVV10 direct gap: 2.705 eV, spread 0.148 (2.682)
gap in the hybrid: 4.497 eV, spread 0.144 (4.475)
mean inverse hole mass: 0.29 per electron mass, spread 0.04 (0.30)
mean inverse electron mass: 0.11 per electron mass, spread 0.05 (0.12)

Polymorph F3 at 1200 K: F3-24 46%, F3-6 24%, F3-1 16%, F3-2 15%. That is 3.2 effective orderings, and DFT moved 6.9% of the weight.
volume: 14.75 Å³/atom, spread 0.06 (14.76)
r²SCAN+rVV10 gap: 2.649 eV, spread 0.163 (2.627)
r²SCAN+rVV10 direct gap: 2.670 eV, spread 0.155 (2.650)
gap in the hybrid: 4.465 eV, spread 0.150 (4.445)
mean inverse hole mass: 0.30 per electron mass, spread 0.04 (0.30)
mean inverse electron mass: 0.12 per electron mass, spread 0.05 (0.13)

Polymorph F3 at 1500 K: F3-24 63%, F3-6 19%, F3-2 9.5%, F3-1 8.7%. That is 2.2 effective orderings, and DFT moved 4.8% of the weight.
volume: 14.77 Å³/atom, spread 0.06 (14.78)
r²SCAN+rVV10 gap: 2.594 eV, spread 0.158 (2.579)
r²SCAN+rVV10 direct gap: 2.619 eV, spread 0.150 (2.604)
gap in the hybrid: 4.415 eV, spread 0.145 (4.402)
mean inverse hole mass: 0.31 per electron mass, spread 0.03 (0.31)
mean inverse electron mass: 0.14 per electron mass, spread 0.04 (0.14)

Polymorph F3 at 1800 K: F3-24 74%, F3-6 14%, F3-2 6.2%, F3-1 5.2%. That is 1.7 effective orderings, and DFT moved 3.1% of the weight.
volume: 14.79 Å³/atom, spread 0.05 (14.79)
r²SCAN+rVV10 gap: 2.557 eV, spread 0.143 (2.547)
r²SCAN+rVV10 direct gap: 2.584 eV, spread 0.136 (2.574)
gap in the hybrid: 4.382 eV, spread 0.132 (4.373)
mean inverse hole mass: 0.32 per electron mass, spread 0.03 (0.32)
mean inverse electron mass: 0.15 per electron mass, spread 0.04 (0.15)

Polymorph S1515, which is taken as one ordered structure:
volume: 14.50 Å³/atom
r²SCAN+rVV10 gap: 2.792 eV
r²SCAN+rVV10 direct gap: 2.826 eV
gap in the hybrid: 4.902 eV
mean inverse hole mass: 0.17 per electron mass
mean inverse electron mass: 0.41 per electron mass

The average r²SCAN+rVV10 gap of polymorph F1 at 900 K, as each ordering's share times its value:
F1-1: 0.8546 × 2.688 = 2.2968
F1-9: 0.1454 × 2.237 = 0.3252
The sum is 2.6221 over shares of 1.0000, which gives 2.622 eV.

The average r²SCAN+rVV10 gap of polymorph F3 at 300 K, as each ordering's share times its value:
F3-1: 0.8935 × 2.819 = 2.5189
F3-2: 0.0937 × 2.739 = 0.2566
F3-6: 0.0127 × 2.819 = 0.0359
The sum is 2.8113 over shares of 0.9999, which gives 2.812 eV.

The average r²SCAN+rVV10 gap of polymorph F3 at 900 K, as each ordering's share times its value:
F3-1: 0.2998 × 2.819 = 0.8452
F3-6: 0.2610 × 2.819 = 0.7357
F3-2: 0.2196 × 2.739 = 0.6015
F3-24: 0.2196 × 2.474 = 0.5432
The sum is 2.7255 over shares of 1.0000, which gives 2.726 eV.

The mean density of states of polymorph F1 at 300 K, per eV and atom, every 0.2 eV from -8 eV, with each ordering's valence top or Fermi level at 0:
0.11 0.14 0.07 0.00 0.02 0.19 0.18 0.12 0.05 0.14 0.13 0.01 0.08 0.02 0.02 0.05 0.20 0.17 0.24 0.41 0.42 0.53 0.64 0.52 0.41 0.42 0.51 0.50 0.80 1.05 0.98 0.99 0.92 0.84 1.02 1.23 1.13 1.00 0.81 0.68 0.23 0.01 0.00 0.00 0.00 0.00 0.00 0.00 0.00 0.00 0.00 0.00 0.00 0.04 0.23 0.06 0.00 0.00 0.00 0.00 0.00 0.00 0.24 0.55 0.20 0.22 0.46 0.52 0.23 0.15 0.15 0.25 0.28 0.39 0.46 0.53 0.60 0.59 0.61 0.61 0.64 0.62 0.63 0.57

The mean density of states of polymorph F1 at 900 K, per eV and atom, every 0.2 eV from -8 eV, with each ordering's valence top or Fermi level at 0:
0.09 0.12 0.08 0.01 0.02 0.18 0.18 0.13 0.06 0.13 0.12 0.03 0.08 0.03 0.02 0.05 0.20 0.18 0.25 0.40 0.42 0.53 0.63 0.52 0.41 0.42 0.52 0.52 0.80 1.03 0.97 0.98 0.92 0.86 1.03 1.21 1.11 0.99 0.83 0.67 0.22 0.01 0.00 0.00 0.00 0.00 0.00 0.00 0.00 0.00 0.00 0.01 0.02 0.04 0.20 0.05 0.00 0.02 0.01 0.01 0.01 0.04 0.24 0.51 0.20 0.24 0.43 0.48 0.24 0.17 0.16 0.26 0.29 0.39 0.46 0.53 0.59 0.59 0.61 0.62 0.64 0.62 0.62 0.56

The mean density of states of polymorph F3 at 300 K, per eV and atom, every 0.2 eV from -8 eV, with each ordering's valence top or Fermi level at 0:
0.13 0.02 0.03 0.14 0.13 0.11 0.12 0.11 0.06 0.16 0.26 0.17 0.04 0.01 0.12 0.15 0.31 0.30 0.41 0.48 0.56 0.64 0.59 0.44 0.50 0.61 0.61 0.67 0.78 0.90 0.96 1.01 1.03 1.20 1.11 0.87 0.84 0.66 0.35 0.27 0.14 0.01 0.00 0.00 0.00 0.00 0.00 0.00 0.00 0.00 0.00 0.00 0.00 0.01 0.13 0.03 0.02 0.14 0.21 0.18 0.15 0.23 0.14 0.31 0.39 0.24 0.25 0.40 0.45 0.44 0.42 0.45 0.46 0.48 0.54 0.55 0.62 0.61 0.61 0.59 0.57

The mean density of states of polymorph F3 at 900 K, per eV and atom, every 0.2 eV from -8 eV, with each ordering's valence top or Fermi level at 0:
0.12 0.04 0.02 0.10 0.15 0.11 0.11 0.11 0.13 0.16 0.22 0.15 0.03 0.02 0.12 0.17 0.30 0.35 0.42 0.49 0.58 0.62 0.53 0.44 0.52 0.60 0.64 0.69 0.79 0.92 0.97 1.00 1.03 1.16 1.11 0.93 0.81 0.59 0.35 0.21 0.14 0.01 0.00 0.00 0.00 0.00 0.00 0.00 0.00 0.00 0.00 0.00 0.02 0.03 0.10 0.02 0.07 0.15 0.19 0.13 0.17 0.22 0.17 0.30 0.37 0.25 0.27 0.40 0.44 0.44 0.44 0.46 0.49 0.49 0.55 0.56 0.61 0.60 0.61 0.58 0.55

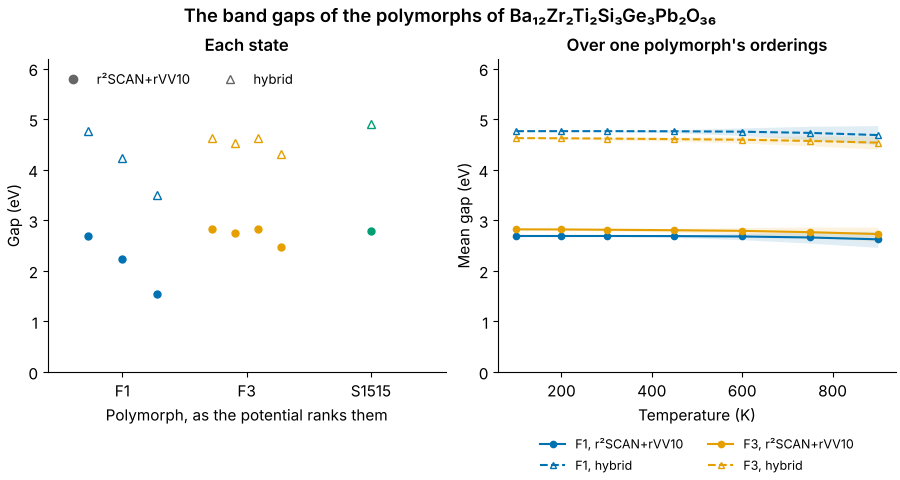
Left, the gaps of each polymorph's states that have DFT, with the hybrid's as triangles; in r²SCAN+rVV10 F1 has 1.54 to 2.69 eV, counting the cell that began quasirandom. Right, each polymorph with shared sites averaged over its own static orderings alone, with their spread shaded. In r²SCAN+rVV10 F1 has 2.69 eV at 300 K and 2.62 at 900 K; F3 has 2.81 eV at 300 K and 2.73 at 900 K.

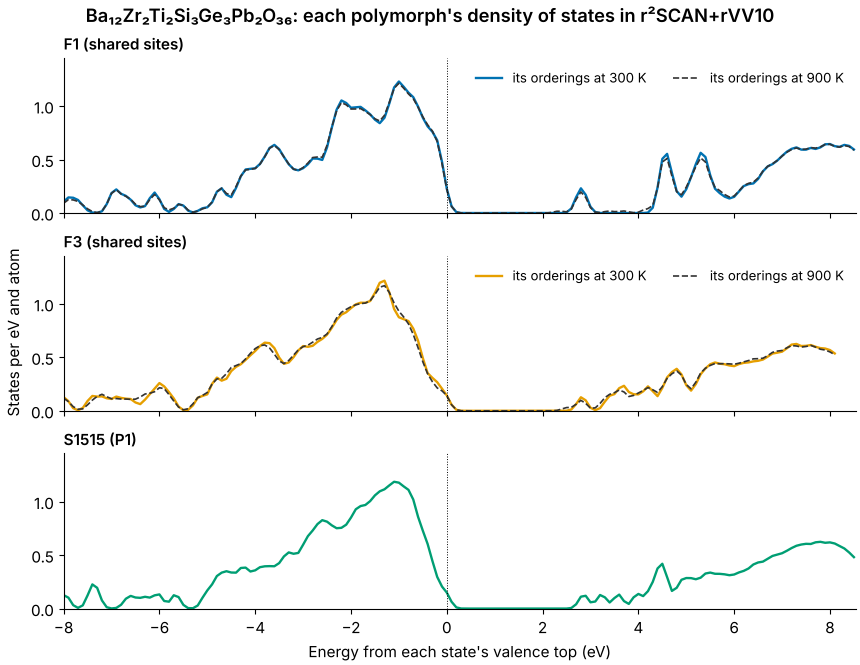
The density of states of F1, F3 and S1515. F1 and F3 are each averaged over its own static orderings, as weighted at 300 and 900 K. Each state's valence top is put at 0, and each is smeared by 0.1 eV.
